# Photoelasticity: YScAl16Hg2O28, polymorph F2

The nominal charges in YScAl16Hg2O28 are Y +3, Sc +3, Al +3, Hg +1 and O -2.

The state of this polymorph that was run is F2-1.

The modes are from r²SCAN+rVV10, and the response to a field from r²SCAN, in our DFT code.

A strain changes the refractive indices. The photoelastic tensor p is the slope of the inverse of ε∞ against the strain.

The relaxed cell was strained in each of the six ways, in both senses, with the atoms held at their fractional places. The stress in GPa, positive in tension, and the forces in eV/Å are from r²SCAN+rVV10 on a mesh of 4×4×3 k-points. ε∞ is from r²SCAN on a mesh of 3×3×2. Shears are engineering strains, and tensors are listed as xx, yy, zz, yz, xz and xy. Our DFT code returned:

```
strain xx +1%
stress 3.8367 1.1683 0.9235 -0.0484 0.1110 -0.0075
ε∞ 3.274502 3.771428 3.356085 0.007028 0.022335 0.088199
O1 -0.06744 0.03651 0.12280
O2 -0.00803 0.00809 -0.00209
O3 0.02758 -0.00722 0.04403
O4 -0.04501 0.00173 -0.05209
O5 -0.12295 0.02846 -0.08724
O6 -0.08971 0.03318 -0.07545
O7 0.01464 0.01437 0.02835
O8 -0.00864 0.01793 0.00875
O9 -0.04273 0.01533 0.09823
O10 -0.03586 0.02558 0.06531
O11 -0.00498 -0.01596 -0.04610
O12 -0.02250 0.02587 0.00755
O13 -0.05081 -0.00243 0.00986
O14 0.03151 -0.01710 -0.00028
O15 0.05612 0.05030 0.01474
O16 0.00636 0.00145 0.02289
O17 0.00254 0.02571 0.03050
O18 -0.01997 0.01944 -0.07979
O19 0.05210 0.07666 0.02259
O20 -0.02135 -0.01123 -0.03244
O21 -0.04081 0.03643 0.01537
O22 -0.07413 0.04350 -0.06683
O23 -0.04424 0.02339 -0.03093
O24 -0.07635 -0.01141 0.02181
O25 0.08601 0.00684 -0.03419
O26 -0.10120 -0.00526 -0.00945
O27 -0.06546 0.04152 -0.10904
O28 0.01372 0.01693 -0.01567
Al1 0.06654 -0.06369 0.16388
Al2 -0.01926 0.00129 -0.04011
Al3 -0.01986 0.02858 -0.05837
Al4 0.05661 -0.06248 0.06380
Al5 0.10707 -0.06275 -0.06455
Al6 -0.02429 -0.01228 -0.08100
Al7 0.04006 0.01695 0.07518
Al8 0.02453 0.03453 -0.01183
Al9 -0.01537 -0.03075 -0.12894
Al10 0.03739 -0.08959 0.13420
Al11 -0.05080 -0.02313 0.03053
Al12 -0.01003 -0.02847 0.02348
Al13 0.12532 -0.05676 0.04343
Al14 0.13070 -0.01763 -0.04379
Al15 0.02822 -0.06822 0.03254
Al16 0.08367 -0.02551 0.03861
Sc1 0.06236 -0.03038 -0.04580
Y1 0.04723 0.02923 -0.00275
Hg1 -0.00642 0.01709 0.01124
Hg2 -0.01207 -0.03463 -0.01093

strain xx -1%
stress -3.9790 -1.1423 -0.9067 0.0561 -0.1287 -0.0066
ε∞ 3.259752 3.765112 3.359841 0.008566 0.022819 0.088592
O1 0.08353 -0.04158 -0.12454
O2 0.00804 -0.00839 0.00961
O3 -0.03289 0.00916 -0.04244
O4 0.05525 -0.00488 0.05127
O5 0.12941 -0.03331 0.09851
O6 0.10583 -0.03741 0.07660
O7 -0.02092 -0.01217 -0.03467
O8 0.01897 -0.01679 -0.01075
O9 0.05489 -0.02055 -0.09684
O10 0.03182 -0.02341 -0.06542
O11 0.01191 0.02094 0.04832
O12 0.01847 -0.02522 -0.01091
O13 0.05940 0.00032 -0.01644
O14 -0.03459 0.02068 0.00200
O15 -0.05060 -0.05598 -0.01834
O16 -0.00918 -0.00002 -0.01692
O17 -0.00844 -0.02155 -0.03393
O18 0.02774 -0.02090 0.08329
O19 -0.04944 -0.08484 -0.02529
O20 0.02924 0.01042 0.03026
O21 0.03437 -0.03440 -0.01112
O22 0.08163 -0.04737 0.07611
O23 0.04235 -0.02160 0.03822
O24 0.07082 0.01267 -0.02141
O25 -0.08455 -0.01125 0.02762
O26 0.12184 0.00041 0.01342
O27 0.07775 -0.04634 0.10843
O28 -0.00698 -0.01893 0.01591
Al1 -0.07649 0.06931 -0.17667
Al2 0.02115 -0.00023 0.03820
Al3 0.02543 -0.03338 0.06405
Al4 -0.07154 0.06645 -0.06629
Al5 -0.12030 0.06554 0.06750
Al6 0.02511 0.01372 0.08519
Al7 -0.04680 -0.01786 -0.07889
Al8 -0.02613 -0.03704 0.01490
Al9 0.01600 0.03432 0.13087
Al10 -0.04436 0.09615 -0.14522
Al11 0.04664 0.02235 -0.03390
Al12 0.01557 0.03106 -0.02229
Al13 -0.14908 0.06155 -0.04960
Al14 -0.15019 0.02110 0.04826
Al15 -0.03698 0.07470 -0.03288
Al16 -0.09659 0.02890 -0.03890
Sc1 -0.06784 0.03215 0.04896
Y1 -0.05127 -0.03133 0.00005
Hg1 0.00644 -0.02080 -0.01347
Hg2 0.01553 0.03562 0.00961

strain yy +1%
stress 1.1759 4.4015 0.9071 0.0525 -0.0698 -0.0054
ε∞ 3.273455 3.807745 3.363381 0.009447 0.021320 0.092186
O1 0.03981 0.00170 0.07599
O2 0.00744 -0.00980 -0.08774
O3 0.01643 -0.03888 0.05419
O4 -0.00140 -0.03311 -0.03503
O5 0.05134 -0.08252 0.10446
O6 0.02594 0.05581 -0.01267
O7 0.02564 -0.01788 -0.01855
O8 0.06375 0.01202 -0.01945
O9 0.03053 -0.05561 0.06435
O10 0.05417 -0.03742 0.02965
O11 0.00349 0.19543 0.00364
O12 0.05754 -0.05098 -0.01687
O13 -0.00279 0.02466 -0.06468
O14 0.04169 0.01732 0.06609
O15 0.09282 -0.07540 -0.03827
O16 0.03107 0.08407 -0.06548
O17 0.02580 0.04683 0.00218
O18 0.03759 -0.02783 -0.00535
O19 0.08070 -0.15377 -0.07120
O20 0.00814 0.01444 -0.07114
O21 -0.00763 0.01352 0.01516
O22 0.05523 -0.04741 0.10500
O23 -0.00523 -0.00203 0.00985
O24 0.00401 -0.05220 0.04974
O25 0.01659 -0.05934 -0.06492
O26 0.06980 -0.12619 -0.00199
O27 0.02568 -0.01105 -0.10467
O28 0.05700 -0.04809 -0.04051
Al1 -0.14466 0.03687 0.02863
Al2 -0.03695 0.04878 -0.06817
Al3 0.02569 -0.03001 -0.03700
Al4 -0.07111 0.06731 0.08294
Al5 -0.07722 0.08581 -0.13548
Al6 -0.05485 -0.00713 -0.06086
Al7 -0.05737 -0.03049 0.02127
Al8 -0.02414 -0.01886 0.01604
Al9 -0.07591 0.04937 -0.05012
Al10 -0.09858 0.07811 0.05318
Al11 -0.06216 0.01187 -0.05286
Al12 0.01891 0.01354 -0.00907
Al13 -0.09260 0.14234 0.13096
Al14 -0.02016 0.09570 -0.10952
Al15 -0.02640 0.05185 0.10094
Al16 -0.06797 0.03603 0.09942
Sc1 -0.08446 0.03676 0.10032
Y1 0.03691 -0.05127 0.06953
Hg1 -0.00806 -0.14168 -0.00006
Hg2 0.01594 -0.01121 -0.04185

strain yy -1%
stress -1.1345 -4.6272 -0.8880 -0.0615 0.0806 -0.0054
ε∞ 3.260511 3.730072 3.352969 0.006297 0.023799 0.084626
O1 -0.04600 0.00391 -0.07499
O2 -0.00779 0.00600 0.10568
O3 -0.01082 0.03378 -0.05649
O4 -0.00295 0.03817 0.02975
O5 -0.06104 0.09165 -0.11202
O6 -0.03184 -0.05185 0.00955
O7 -0.02185 0.01288 0.02044
O8 -0.06895 -0.00353 0.02105
O9 -0.03669 0.06362 -0.06170
O10 -0.05099 0.03469 -0.02862
O11 -0.00315 -0.21905 -0.01414
O12 -0.05410 0.04852 0.01742
O13 -0.00055 -0.02059 0.06424
O14 -0.03660 -0.02447 -0.06963
O15 -0.10058 0.08739 0.04535
O16 -0.03684 -0.08189 0.07930
O17 -0.02320 -0.05080 0.00093
O18 -0.04299 0.03799 -0.00229
O19 -0.08687 0.17355 0.08091
O20 -0.01126 -0.00992 0.06922
O21 0.01105 -0.01536 -0.01738
O22 -0.06299 0.05965 -0.11309
O23 0.00901 0.01200 -0.00590
O24 -0.00238 0.04787 -0.04947
O25 -0.02068 0.06524 0.06869
O26 -0.08037 0.13944 0.00484
O27 -0.03330 0.01880 0.10513
O28 -0.06292 0.05650 0.04070
Al1 0.15948 -0.04765 -0.03510
Al2 0.03716 -0.04946 0.06945
Al3 -0.03035 0.03489 0.04035
Al4 0.07486 -0.07904 -0.08883
Al5 0.08349 -0.09640 0.14268
Al6 0.05936 0.00673 0.06374
Al7 0.06089 0.02673 -0.02224
Al8 0.02513 0.02180 -0.01443
Al9 0.08210 -0.05649 0.04919
Al10 0.10937 -0.09524 -0.05877
Al11 0.06637 -0.02207 0.06062
Al12 -0.02067 -0.01340 0.01203
Al13 0.10026 -0.16324 -0.14510
Al14 0.02290 -0.10973 0.11625
Al15 0.03103 -0.05739 -0.10727
Al16 0.07394 -0.03843 -0.10183
Sc1 0.09066 -0.03935 -0.10828
Y1 -0.03734 0.05609 -0.07702
Hg1 0.00741 0.16074 -0.00147
Hg2 -0.01840 0.00673 0.04860

strain zz +1%
stress 0.9290 0.9100 3.8745 -0.0319 -0.0397 0.0197
ε∞ 3.264589 3.765164 3.370961 0.008314 0.022960 0.089182
O1 0.00897 -0.02540 0.15982
O2 -0.01032 -0.03710 0.20744
O3 0.02519 -0.00409 0.10462
O4 -0.00420 -0.00808 -0.08382
O5 -0.05794 -0.00500 0.05085
O6 0.00783 0.00827 -0.09696
O7 0.02090 -0.00210 -0.01818
O8 0.04205 0.04247 0.02296
O9 0.01770 0.00214 0.14268
O10 0.02228 -0.00369 0.12975
O11 0.01779 0.01525 -0.06703
O12 0.00035 0.00827 -0.07841
O13 0.00863 0.01083 -0.08703
O14 0.02052 0.02519 0.08217
O15 0.00289 0.00288 0.00527
O16 -0.02370 0.07003 0.17088
O17 -0.00124 0.01267 -0.00127
O18 -0.02302 0.01407 -0.08650
O19 -0.02323 -0.01060 0.02026
O20 0.00771 -0.02377 -0.08099
O21 0.02001 0.00321 0.00521
O22 -0.05952 -0.00030 0.01943
O23 0.02248 0.02359 0.16906
O24 -0.02736 -0.00840 0.14538
O25 0.00571 -0.05083 -0.00244
O26 0.01764 -0.00096 0.03072
O27 -0.03123 0.00670 -0.17430
O28 0.00562 0.00046 -0.05096
Al1 0.08250 -0.00577 -0.20078
Al2 -0.00162 0.00353 0.04232
Al3 -0.03653 -0.01318 0.05585
Al4 -0.04028 -0.04312 -0.07279
Al5 -0.04836 0.03228 0.09420
Al6 0.02465 0.01433 0.10869
Al7 0.00983 -0.02594 -0.07832
Al8 -0.00272 -0.00828 0.00595
Al9 0.07472 -0.00602 0.08895
Al10 0.10658 -0.03428 -0.10281
Al11 -0.02825 -0.00864 -0.08501
Al12 0.00671 0.03207 0.00135
Al13 -0.06279 -0.08012 -0.12956
Al14 -0.08150 -0.01287 0.10530
Al15 0.01052 0.04965 -0.06802
Al16 -0.03870 0.00590 -0.07734
Sc1 -0.03019 0.00975 -0.15408
Y1 0.00364 0.01058 -0.17876
Hg1 0.03074 0.03277 0.00811
Hg2 0.00854 -0.01835 -0.00184

strain zz -1%
stress -0.9009 -0.8847 -3.9891 0.0320 0.0469 -0.0205
ε∞ 3.269312 3.771673 3.345289 0.007333 0.022118 0.087732
O1 -0.01054 0.02753 -0.15578
O2 0.01202 0.03920 -0.23048
O3 -0.02993 0.00381 -0.10154
O4 0.00192 0.01081 0.07561
O5 0.05506 0.00410 -0.05187
O6 -0.01351 -0.01015 0.08945
O7 -0.01970 0.00151 0.01641
O8 -0.03981 -0.04135 -0.02138
O9 -0.01655 -0.00285 -0.13254
O10 -0.02260 0.00361 -0.12665
O11 -0.01883 -0.01499 0.06532
O12 -0.00001 -0.00804 0.07602
O13 -0.00519 -0.01209 0.08203
O14 -0.02382 -0.02447 -0.07903
O15 0.00289 -0.00416 -0.00878
O16 0.02834 -0.07578 -0.18564
O17 0.00290 -0.01462 0.00130
O18 0.02562 -0.01423 0.08474
O19 0.02907 0.00820 -0.02458
O20 -0.00350 0.02957 0.06680
O21 -0.01991 -0.00466 -0.00540
O22 0.06055 -0.00003 -0.01810
O23 -0.02435 -0.02460 -0.18600
O24 0.02898 0.00998 -0.14323
O25 -0.00792 0.04990 -0.00264
O26 -0.02138 -0.00420 -0.03154
O27 0.03158 -0.00684 0.16799
O28 -0.00284 -0.00128 0.04973
Al1 -0.08703 0.00680 0.23263
Al2 0.00096 -0.00150 -0.04298
Al3 0.03823 0.01364 -0.06500
Al4 0.04172 0.04554 0.08406
Al5 0.05043 -0.03377 -0.10648
Al6 -0.02875 -0.01607 -0.11689
Al7 -0.01209 0.02629 0.08788
Al8 0.00405 0.01115 -0.00755
Al9 -0.07840 0.00764 -0.09906
Al10 -0.11668 0.03681 0.12324
Al11 0.02518 0.00826 0.07957
Al12 -0.00788 -0.03301 -0.00141
Al13 0.06855 0.08702 0.15672
Al14 0.08727 0.01611 -0.11467
Al15 -0.00997 -0.05109 0.08011
Al16 0.03932 -0.00639 0.09198
Sc1 0.03227 -0.00880 0.16706
Y1 -0.00421 -0.01430 0.19402
Hg1 -0.03307 -0.03608 -0.01118
Hg2 -0.00851 0.01782 -0.00224

strain yz +2%
stress -0.0889 0.0696 -0.1079 2.2900 0.0404 -0.1137
ε∞ 3.265739 3.780363 3.356559 0.018927 0.024160 0.086356
O1 0.03021 0.22323 -0.05832
O2 0.02952 -0.10699 -0.03863
O3 0.02164 0.14364 -0.02879
O4 0.00578 -0.12133 -0.01349
O5 0.04672 0.22133 -0.01953
O6 0.03395 -0.09787 0.04618
O7 -0.02087 -0.01642 -0.00911
O8 -0.17733 -0.04730 0.09138
O9 -0.05734 0.24155 0.04222
O10 -0.00309 0.07048 -0.00475
O11 -0.00741 0.04740 0.03405
O12 -0.02253 -0.04742 0.01192
O13 -0.02848 -0.22667 0.03199
O14 -0.00060 0.14811 0.03641
O15 -0.04837 -0.10271 0.02180
O16 -0.05696 -0.04402 0.15351
O17 -0.01175 -0.00542 0.02037
O18 -0.06486 -0.03722 0.00899
O19 -0.06129 -0.15284 -0.03074
O20 0.01573 -0.20412 -0.04949
O21 0.00422 0.03457 0.00012
O22 0.08073 0.22395 0.00128
O23 0.01275 0.03170 0.10690
O24 0.00080 0.14169 -0.03279
O25 0.02503 -0.18306 -0.10205
O26 0.06564 -0.00171 -0.01569
O27 -0.03780 -0.30735 0.00722
O28 0.07845 -0.08046 0.01147
Al1 -0.00863 0.10463 -0.02993
Al2 0.01327 -0.11778 0.03169
Al3 0.02881 -0.08389 -0.01117
Al4 0.14267 0.22121 -0.08837
Al5 0.01939 -0.28066 0.05497
Al6 0.03869 -0.13653 0.02499
Al7 -0.00877 0.09106 -0.05416
Al8 0.00535 0.03957 -0.02500
Al9 0.05046 -0.13293 -0.04573
Al10 -0.00742 0.14809 -0.07795
Al11 -0.06625 -0.20220 -0.01264
Al12 -0.07089 -0.02886 0.04765
Al13 0.07566 0.33394 -0.15152
Al14 -0.04945 -0.22504 -0.02171
Al15 0.00351 0.24310 0.10725
Al16 0.00496 0.20938 0.04921
Sc1 -0.00368 0.17087 -0.02664
Y1 -0.03022 0.06563 0.04294
Hg1 0.00577 0.01185 0.02991
Hg2 0.00424 -0.17618 -0.06620

strain yz -2%
stress 0.1198 -0.1577 0.0199 -2.2960 -0.0289 0.1172
ε∞ 3.268066 3.757522 3.359619 -0.003345 0.021033 0.090749
O1 -0.03585 -0.21508 0.04685
O2 -0.03124 0.11810 0.05775
O3 -0.01945 -0.14740 0.02138
O4 -0.01232 0.13162 0.01654
O5 -0.05694 -0.21445 0.00193
O6 -0.04566 0.09360 -0.04152
O7 0.02215 0.01530 0.01931
O8 0.16711 0.04370 -0.08590
O9 0.05294 -0.23550 -0.04449
O10 0.00001 -0.07023 -0.00553
O11 0.00438 -0.05656 -0.03437
O12 0.02270 0.04872 -0.00358
O13 0.02631 0.22849 -0.02571
O14 0.00293 -0.15088 -0.04560
O15 0.04489 0.10678 -0.01852
O16 0.04964 0.03542 -0.13611
O17 0.01460 -0.00206 -0.01535
O18 0.05836 0.04214 -0.01309
O19 0.05934 0.15829 0.03318
O20 -0.01688 0.20865 0.05524
O21 -0.00009 -0.03772 -0.00655
O22 -0.08809 -0.22127 -0.01661
O23 -0.00852 -0.02809 -0.10202
O24 0.00299 -0.13934 0.02391
O25 -0.03232 0.18721 0.11650
O26 -0.07365 -0.00699 0.01267
O27 0.03188 0.30845 -0.00046
O28 -0.08561 0.08234 -0.01440
Al1 0.01084 -0.11154 0.03081
Al2 -0.01013 0.11399 -0.03306
Al3 -0.02906 0.08781 0.00963
Al4 -0.13297 -0.21570 0.08830
Al5 -0.00913 0.26988 -0.04963
Al6 -0.03997 0.13295 -0.03668
Al7 0.00951 -0.09094 0.06442
Al8 -0.00329 -0.03866 0.02430
Al9 -0.05030 0.13304 0.02986
Al10 0.01184 -0.15000 0.07813
Al11 0.07671 0.19596 0.02562
Al12 0.06800 0.02681 -0.04320
Al13 -0.05846 -0.32465 0.13515
Al14 0.05813 0.22807 0.02554
Al15 0.00140 -0.25198 -0.11573
Al16 0.00078 -0.21666 -0.04448
Sc1 0.02453 -0.18092 0.02521
Y1 0.02892 -0.05820 -0.04131
Hg1 -0.00807 -0.02054 -0.03264
Hg2 -0.00294 0.18801 0.06435

strain xz +2%
stress 0.1984 -0.1367 -0.1378 0.0384 2.3397 -0.1003
ε∞ 3.265908 3.765874 3.359668 0.008600 0.030272 0.087825
O1 0.27776 0.02542 0.02315
O2 0.04949 0.00605 -0.05695
O3 0.10804 -0.01133 0.08470
O4 -0.15519 0.03602 -0.00927
O5 -0.17207 0.04146 -0.12367
O6 -0.17416 0.02260 0.02806
O7 0.07373 -0.00164 0.04266
O8 0.04867 -0.15560 0.08846
O9 0.28785 -0.04650 0.02333
O10 0.12405 -0.01256 0.06763
O11 -0.11020 -0.00900 0.05953
O12 0.01107 -0.01206 0.01906
O13 -0.05497 -0.06010 0.03056
O14 0.06653 -0.03412 0.07153
O15 0.04700 -0.04888 -0.01373
O16 0.07555 -0.05216 -0.09441
O17 0.05734 0.01582 -0.01317
O18 -0.23470 -0.05048 -0.04588
O19 0.07212 -0.05167 -0.05174
O20 -0.14466 0.00822 0.01415
O21 -0.00863 -0.01834 0.06872
O22 -0.12931 0.07052 -0.13704
O23 0.00835 0.01793 0.10593
O24 0.10769 0.02863 -0.05423
O25 -0.10426 0.03100 0.04964
O26 -0.01658 0.07147 0.02615
O27 -0.29362 -0.02454 -0.05694
O28 -0.09133 0.06802 0.01438
Al1 0.34452 0.01599 0.17313
Al2 -0.02570 0.00262 -0.02142
Al3 -0.18690 0.05011 -0.09689
Al4 0.16721 0.10146 -0.09383
Al5 -0.14972 0.02155 -0.17297
Al6 -0.20885 0.00687 0.12298
Al7 0.22681 0.00742 0.01883
Al8 -0.09122 0.00802 -0.04274
Al9 -0.25539 0.04354 0.17770
Al10 0.28994 -0.00745 0.25912
Al11 -0.01899 -0.05607 -0.10270
Al12 0.06006 -0.06080 0.03593
Al13 0.11000 0.04279 -0.13329
Al14 -0.09739 -0.01955 -0.22017
Al15 0.08666 -0.02312 -0.01535
Al16 0.16359 0.04492 -0.08784
Sc1 -0.14522 0.00885 -0.02517
Y1 -0.00172 -0.06800 0.02725
Hg1 0.01993 0.00621 0.01873
Hg2 -0.01319 0.02044 0.01812

strain xz -2%
stress -0.2804 0.1635 0.0351 -0.0306 -2.3478 0.1006
ε∞ 3.268517 3.771292 3.356587 0.007134 0.014723 0.088923
O1 -0.27756 -0.02575 -0.02914
O2 -0.05149 -0.00528 0.06402
O3 -0.12063 0.01323 -0.08720
O4 0.15394 -0.03815 0.01708
O5 0.18668 -0.04857 0.13049
O6 0.17201 -0.02674 -0.02391
O7 -0.07649 0.00235 -0.04570
O8 -0.04130 0.15201 -0.09685
O9 -0.28437 0.04284 -0.02825
O10 -0.12659 0.01154 -0.08244
O11 0.10440 0.00886 -0.04935
O12 -0.01212 0.01120 -0.02228
O13 0.06852 0.05614 -0.03471
O14 -0.07476 0.03734 -0.07038
O15 -0.03184 0.04405 0.00265
O16 -0.07531 0.05136 0.09110
O17 -0.06109 -0.01325 0.00814
O18 0.24576 0.04364 0.05831
O19 -0.05689 0.04454 0.03762
O20 0.15009 -0.00590 -0.01000
O21 0.00544 0.01964 -0.06444
O22 0.14500 -0.07653 0.14633
O23 0.00013 -0.01710 -0.09059
O24 -0.10671 -0.02608 0.04604
O25 0.09879 -0.03545 -0.05638
O26 0.01314 -0.07735 -0.02722
O27 0.30348 0.02065 0.05922
O28 0.09615 -0.07356 -0.00824
Al1 -0.36864 -0.00587 -0.19353
Al2 0.02643 0.00006 0.01961
Al3 0.19632 -0.05186 0.10029
Al4 -0.16338 -0.09726 0.09967
Al5 0.15237 -0.01966 0.15878
Al6 0.19404 -0.00517 -0.11679
Al7 -0.23552 -0.00663 -0.02241
Al8 0.09553 -0.00826 0.04477
Al9 0.23759 -0.03937 -0.17024
Al10 -0.31037 0.01397 -0.26597
Al11 0.01625 0.06237 0.09578
Al12 -0.06530 0.06187 -0.03977
Al13 -0.11502 -0.03643 0.12975
Al14 0.10699 0.02288 0.20869
Al15 -0.08642 0.02399 0.02668
Al16 -0.16283 -0.04059 0.09818
Sc1 0.12923 0.00048 0.04571
Y1 0.01244 0.06530 -0.01332
Hg1 -0.02127 -0.00929 -0.02038
Hg2 0.01515 -0.02024 -0.01945

strain xy +2%
stress -0.0343 -0.0214 0.0548 -0.1102 -0.0933 2.9299
ε∞ 3.270388 3.785258 3.360060 0.007414 0.021669 0.109993
O1 0.10158 0.07320 0.04429
O2 0.03040 -0.02699 0.02991
O3 -0.03856 0.00917 0.02415
O4 0.01689 -0.06207 0.04735
O5 0.02790 0.07299 0.00845
O6 0.07213 0.00998 0.01972
O7 0.02390 0.08479 -0.02391
O8 0.03308 0.15706 -0.15073
O9 0.00654 0.07927 -0.04635
O10 0.04675 0.11774 0.00014
O11 -0.04741 0.02482 -0.01229
O12 0.05442 0.10699 -0.02965
O13 0.00709 0.03423 -0.04104
O14 0.00793 0.08106 -0.02508
O15 0.08922 0.25615 -0.04806
O16 -0.00039 0.01343 -0.02349
O17 0.04498 0.04770 0.01370
O18 0.03918 0.08900 -0.05977
O19 0.12946 0.19935 -0.03322
O20 0.02033 0.04738 -0.02601
O21 0.08851 -0.01551 -0.01723
O22 0.07637 0.09724 0.07670
O23 0.04554 -0.03411 0.04078
O24 -0.00064 -0.00824 0.00434
O25 -0.00287 0.03827 0.03704
O26 -0.01816 0.14429 0.07303
O27 0.08571 0.06417 -0.02282
O28 -0.00676 0.12013 0.06659
Al1 -0.12147 -0.30413 0.01593
Al2 0.02286 -0.07397 0.00798
Al3 0.04557 0.08872 0.03899
Al4 -0.11167 -0.15466 0.12037
Al5 -0.10410 -0.13030 0.01881
Al6 -0.02688 -0.15347 0.04719
Al7 -0.01607 -0.16462 0.02367
Al8 0.07120 -0.03333 0.02410
Al9 -0.05033 -0.16931 0.03264
Al10 -0.15497 -0.23087 -0.01548
Al11 -0.00323 -0.13025 -0.03437
Al12 -0.05102 0.06266 -0.05622
Al13 -0.11861 -0.18338 -0.00047
Al14 -0.05684 -0.04898 -0.05169
Al15 -0.15479 -0.04968 -0.03314
Al16 -0.03267 -0.16097 0.00000
Sc1 -0.07847 -0.10872 -0.03898
Y1 -0.00358 0.08153 -0.05416
Hg1 0.01605 0.01803 0.01069
Hg2 -0.00412 0.02416 0.01767

strain xy -2%
stress -0.0315 -0.0203 -0.0266 0.1207 0.1075 -2.8885
ε∞ 3.264069 3.753879 3.356685 0.008314 0.023627 0.067411
O1 -0.11769 -0.08266 -0.04563
O2 -0.03055 0.02221 -0.02275
O3 0.04868 0.00124 -0.02909
O4 -0.02302 0.05865 -0.04956
O5 -0.03722 -0.07441 -0.01285
O6 -0.08169 -0.01372 -0.02498
O7 -0.01641 -0.08258 0.02660
O8 -0.03769 -0.15808 0.15866
O9 -0.01808 -0.08362 0.04824
O10 -0.04135 -0.11568 -0.00098
O11 0.04859 -0.02276 0.00950
O12 -0.04867 -0.10304 0.03135
O13 -0.01338 -0.04297 0.04261
O14 -0.00576 -0.07682 0.02283
O15 -0.10701 -0.26393 0.05807
O16 -0.00405 -0.01124 0.03126
O17 -0.03807 -0.04385 -0.01280
O18 -0.04694 -0.09542 0.06312
O19 -0.14568 -0.21799 0.04134
O20 -0.03065 -0.05622 0.02827
O21 -0.07932 0.01604 0.01480
O22 -0.08798 -0.10466 -0.08288
O23 -0.04154 0.04485 -0.03439
O24 0.00426 0.00878 -0.00376
O25 0.00054 -0.04182 -0.03489
O26 0.01148 -0.13757 -0.07579
O27 -0.09514 -0.07004 0.02298
O28 0.00151 -0.12493 -0.07306
Al1 0.14591 0.30856 -0.02913
Al2 -0.02294 0.07397 -0.00696
Al3 -0.05567 -0.09199 -0.03562
Al4 0.12332 0.16185 -0.12541
Al5 0.10342 0.13726 -0.01275
Al6 0.04016 0.15365 -0.04099
Al7 0.02537 0.16427 -0.02896
Al8 -0.07242 0.03196 -0.02107
Al9 0.06623 0.17038 -0.02970
Al10 0.17875 0.23966 0.00091
Al11 0.00721 0.13527 0.04221
Al12 0.05084 -0.06107 0.05698
Al13 0.12279 0.19312 -0.00977
Al14 0.05669 0.05322 0.05358
Al15 0.15533 0.05928 0.02765
Al16 0.03759 0.16628 -0.00130
Sc1 0.07767 0.11076 0.04218
Y1 0.00483 -0.08168 0.05266
Hg1 -0.02119 -0.02881 -0.01311
Hg2 0.00887 -0.02375 -0.01760
```

For the strain xx, ε∞ xx has the slope (3.274502 − 3.259752)/0.02 = 0.7375. The slope of the inverse is −ε∞⁻¹ (slope) ε∞⁻¹. Here and for the indices, ε∞ is the unstrained one of the permittivity's run, from a mesh of 3×3×2, whose xx, yy, zz, yz, xz and xy are 3.2695, 3.7755, 3.3625, 0.0063, 0.0218, 0.0880. With the light's pairs xx, yy, zz, yz, xz and xy as rows and the strains as columns, and averaged over the symmetry, p with the atoms held is:

```
-0.069  -0.059   0.022   0.005   0.006  -0.010
-0.022  -0.271   0.023  -0.040   0.009  -0.051
 0.017  -0.046  -0.113   0.007  -0.006  -0.008
 0.006  -0.012  -0.004  -0.044  -0.002   0.002
 0.002   0.012  -0.003  -0.006  -0.035   0.005
 0.004  -0.022  -0.007   0.010   0.002  -0.085
```

The strain's forces shift the atoms by the inverse of the force constants times those forces, and the Raman tensors turn the shifts into a further change of ε∞, 4π/V times their product. That adds:

```
 0.023   0.093   0.073   0.003   0.025  -0.004
-0.015   0.410   0.149   0.026   0.104  -0.007
 0.018   0.108   0.076   0.006   0.055  -0.003
-0.025  -0.022  -0.010  -0.008  -0.023  -0.001
 0.000   0.018   0.013   0.002   0.032  -0.004
 0.006  -0.096  -0.068   0.004  -0.062   0.009
```

So the whole tensor is:

```
-0.046   0.033   0.095   0.008   0.032  -0.015
-0.037   0.139   0.172  -0.015   0.114  -0.058
 0.034   0.061  -0.038   0.013   0.049  -0.010
-0.019  -0.034  -0.014  -0.052  -0.025   0.001
 0.002   0.030   0.010  -0.004  -0.003   0.000
 0.009  -0.117  -0.075   0.014  -0.060  -0.075
```

The strain yy was repeated from a mesh of 4×4×3, which returned these values of ε∞ for its two senses:

```
3.276248 3.814364 3.368156 0.007957 0.020531 0.091781
3.263128 3.736556 3.357363 0.004917 0.023074 0.084188
```

Its largest entry is p₂₃ = 0.172. The tests of the frequencies move the ions' part by up to 0.0026, and the Raman tensors' error by up to 0.0017. That repeat moves its column by up to 0.0017. In quadrature, and rounded up, that is ±0.004. The cutoff and the size of the strains weren't tested.

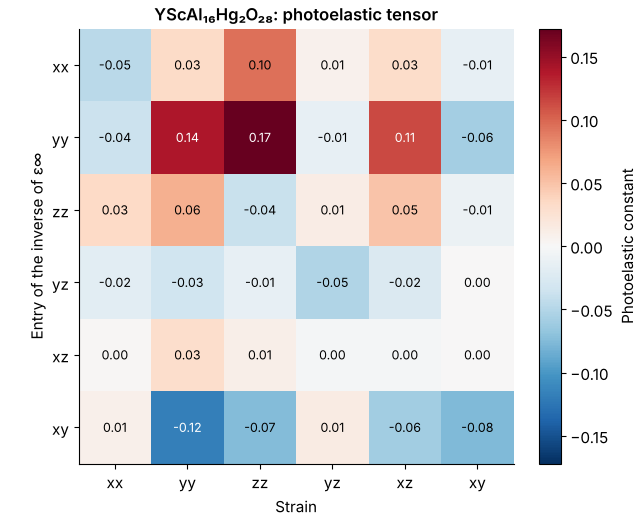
The photoelastic constants of polymorph F2 of YScAl16Hg2O28, with the atoms free: the change of each entry of the inverse of ε∞ for each strain.

The same stresses and forces give the elastic constants in GPa, with the atoms free:

```
326.9  123.0   79.3   -2.4    5.9   -0.8
123.0  345.6   75.9    7.6  -12.4   -1.0
 79.3   75.9  259.2   -4.0  -13.7   -2.5
 -2.4    7.6   -4.0   47.3    2.9   -1.8
  5.9  -12.4  -13.7    2.9   44.9   -1.1
 -0.8   -1.0   -2.5   -1.8   -1.1  109.1
```

Their inverse gives the strains for a pressure of 1 GPa as -0.1698, -0.1693, -0.2903, 0.0008, -0.1130, -0.0107%. Through p, ε∞ then changes by 0.00282, 0.01099 and 0.00121 along x, y and z, and over 2n that is 0.00078, 0.00283 and 0.00033 in the index for each GPa.

Sound bends light in proportion to n⁶p²/ρv³. The density ρ is 4688 kg/m³, and the speed v of a compression along each axis, taken as √(C/ρ) with that axis's own constant, is 8350, 8585 and 7436 m/s. With the light's polarisation as rows and the sound's direction as columns, the figures in 10⁻¹⁵ s³/kg are:

```
0.03  0.01  0.16
0.03  0.35  0.83
0.02  0.05  0.03
```

That leaves out the coupling to shear waves along an axis of low symmetry.

The error bars are numerical, and rounded up. They leave out the functional's own error, which is usually the larger, and all effects of temperature.

These are this log's own runs. The modes and the unstrained crystal's tensors are from those of the earlier logs, whose wall times name their builds.

```
Our DFT code, r²SCAN+rVV10, the stress and forces of a strained cell: 48 atoms (P1 at rest), 4×4×3 k-points, 500 eV, 14 s (median of 12 runs) on one NVIDIA H100 GPU
Our DFT code, r²SCAN, ε∞ of a strained cell: 48 atoms (P1 at rest), 3×3×2 k-points, 500 eV, 40 s (median of 12 runs) on one NVIDIA H100 GPU; the unmoved cell's ε∞ took 5 s, but in a newer build
Our DFT code, r²SCAN, ε∞ of a strained cell, from a finer mesh: 48 atoms (P1 at rest), 4×4×3 k-points, 500 eV, 96 s (median of 2 runs) on one NVIDIA H100 GPU
```
